# Thermal expansion and heat capacity: Ru5W3O20, polymorph F3

The nominal charges in Ru5W3O20 are Ru +5, W +5 and O -2.

The phonons here are calculated in the learned interatomic potential that was used for the structure search.

A harmonic crystal doesn't expand. A real one does because its frequencies change with strain, so that straining it can lower the phonons' free energy at the cost of some elastic energy. Two routes are taken. The first expands to first order about the static structure, which gives every direction. The second finds the least of the free energy over several volumes, which also gives the bulk modulus against temperature, but it keeps the static shape of the cell at each volume. Neither includes the change of frequency that the phonons' own amplitudes bring.

Polymorph F3's values are those of ordering F3-1 (C2, 28 atoms) alone. It stands for 99% of the weight at 300 K, which is its own and that of any other orderings that weren't calculated and are assigned to it. It is periodic, so disorder among the sites isn't included.

## Polymorph F3

The ordering (C2, 28 atoms) was taken from DFT and relaxed again in the learned potential, since phonons need a structure at rest in the forces that are used. Its volume went from 10.957 to 10.853 Å³ per atom, a change of −0.9%, and the furthest that an atom moved within the cell was 0.024 Å. The conventional cell is then a = 9.997, b = 14.798 and c = 4.624 Å, with α = 90.0°, β = 117.3° and γ = 90.0°.

The force constants come from moving each of the 28 atoms of the primitive cell by ±0.02 Å along three axes, in a supercell of 3528 atoms whose shortest repeat is 35.6 Å. On a mesh of 12×6×8 wave vectors, which avoids Γ, the frequencies reach 28.42 THz and average 12.51 THz. The lowest is 0.36 THz, so none is imaginary.

The mesh's modes are spread as follows, per atom of the crystal. Each mode is divided among the elements by their shares of its kinetic energy.

| Frequency (THz) | All | O | Ru | W |
| --- | --- | --- | --- | --- |
| 0.00 to 0.95 | 0.0015 | 0.0003 | 0.0005 | 0.0006 |
| 0.95 to 1.90 | 0.0175 | 0.0036 | 0.0055 | 0.0083 |
| 1.90 to 2.84 | 0.0754 | 0.0110 | 0.0169 | 0.0475 |
| 2.84 to 3.79 | 0.1240 | 0.0203 | 0.0341 | 0.0696 |
| 3.79 to 4.74 | 0.1141 | 0.0241 | 0.0405 | 0.0495 |
| 4.74 to 5.69 | 0.1582 | 0.0462 | 0.0639 | 0.0482 |
| 5.69 to 6.63 | 0.1569 | 0.0575 | 0.0700 | 0.0293 |
| 6.63 to 7.58 | 0.1248 | 0.0606 | 0.0553 | 0.0088 |
| 7.58 to 8.53 | 0.1620 | 0.1006 | 0.0530 | 0.0083 |
| 8.53 to 9.48 | 0.1579 | 0.1117 | 0.0394 | 0.0067 |
| 9.48 to 10.42 | 0.1729 | 0.1311 | 0.0339 | 0.0079 |
| 10.42 to 11.37 | 0.2023 | 0.1644 | 0.0285 | 0.0093 |
| 11.37 to 12.32 | 0.1476 | 0.1257 | 0.0181 | 0.0037 |
| 12.32 to 13.27 | 0.2014 | 0.1710 | 0.0240 | 0.0063 |
| 13.27 to 14.21 | 0.1465 | 0.1281 | 0.0152 | 0.0031 |
| 14.21 to 15.16 | 0.0797 | 0.0744 | 0.0047 | 0.0006 |
| 15.16 to 16.11 | 0.0668 | 0.0638 | 0.0028 | 0.0002 |
| 16.11 to 17.06 | 0.1204 | 0.1130 | 0.0072 | 0.0003 |
| 17.06 to 18.00 | 0.1016 | 0.0965 | 0.0042 | 0.0008 |
| 18.00 to 18.95 | 0.0941 | 0.0890 | 0.0045 | 0.0006 |
| 18.95 to 19.90 | 0.1177 | 0.1130 | 0.0039 | 0.0007 |
| 19.90 to 20.85 | 0.0641 | 0.0625 | 0.0009 | 0.0007 |
| 20.85 to 21.79 | 0.0681 | 0.0653 | 0.0025 | 0.0003 |
| 21.79 to 22.74 | 0.0748 | 0.0694 | 0.0039 | 0.0014 |
| 22.74 to 23.69 | 0.0815 | 0.0772 | 0.0015 | 0.0028 |
| 23.69 to 24.64 | 0.0614 | 0.0572 | 0.0002 | 0.0040 |
| 25.58 to 26.53 | 0.0126 | 0.0123 | 0.0000 | 0.0003 |
| 26.53 to 27.48 | 0.0588 | 0.0573 | 0.0003 | 0.0012 |
| 27.48 to 28.43 | 0.0357 | 0.0354 | 0.0001 | 0.0003 |

### Heat capacity and entropy

With x = hν/kT, a mode adds k·x²eˣ/(eˣ − 1)² to the heat capacity, k[x/(eˣ − 1) − ln(1 − e⁻ˣ)] to the entropy, and hν/2 + kT ln(1 − e⁻ˣ) to the free energy. These are averaged over the mesh, and given per atom. The mean square frequency is 198.43 THz², which corresponds to a Debye temperature of (h/k)·√(5⟨ν²⟩/3) = 873 K.

| T (K) | Free energy (meV) | Energy (meV) | Entropy (k) | Cv (k) | Cv (J/(g K)) |
| --- | --- | --- | --- | --- | --- |
| 0 | 77.59 | 77.59 | 0.0000 | 0.0000 | 0.0000 |
| 30 | 77.57 | 77.63 | 0.0212 | 0.0645 | 0.0109 |
| 40 | 77.54 | 77.71 | 0.0485 | 0.1313 | 0.0222 |
| 50 | 77.49 | 77.86 | 0.0863 | 0.2122 | 0.0359 |
| 75 | 77.17 | 78.56 | 0.2158 | 0.4490 | 0.0759 |
| 100 | 76.53 | 79.81 | 0.3801 | 0.7062 | 0.1194 |
| 125 | 75.52 | 81.60 | 0.5651 | 0.9599 | 0.1623 |
| 150 | 74.09 | 83.93 | 0.7614 | 1.1965 | 0.2023 |
| 200 | 69.94 | 89.99 | 1.1630 | 1.5986 | 0.2703 |
| 250 | 64.08 | 97.57 | 1.5544 | 1.9063 | 0.3223 |
| 300 | 56.58 | 106.30 | 1.9233 | 2.1361 | 0.3612 |
| 350 | 47.55 | 115.89 | 2.2661 | 2.3073 | 0.3901 |
| 400 | 37.09 | 126.12 | 2.5830 | 2.4360 | 0.4119 |
| 450 | 25.32 | 136.84 | 2.8758 | 2.5340 | 0.4285 |
| 500 | 12.34 | 147.93 | 3.1469 | 2.6097 | 0.4413 |
| 600 | −16.92 | 170.91 | 3.6329 | 2.7164 | 0.4593 |
| 700 | −50.09 | 194.64 | 4.0572 | 2.7856 | 0.4710 |
| 800 | −86.70 | 218.86 | 4.4324 | 2.8327 | 0.4790 |
| 900 | −126.37 | 243.42 | 4.7681 | 2.8660 | 0.4846 |
| 1000 | −168.79 | 268.23 | 5.0714 | 2.8905 | 0.4887 |

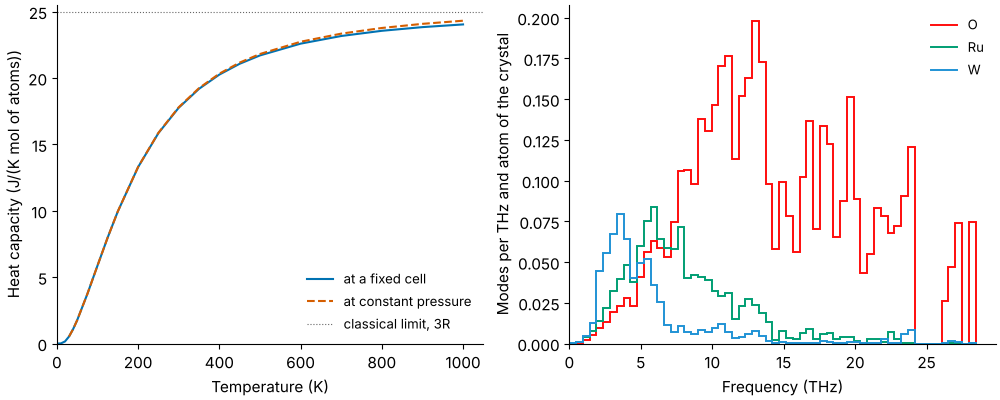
The lattice's heat capacity in F3 (left), and the density of the phonons from which it comes, divided among the elements by their shares of each mode's kinetic energy (right).

### Stiffness

The cell was strained by ±0.6% in each of the six Voigt directions, with shears as engineering strains, and its atoms were relaxed each time. x, y and z are the Cartesian axes in which the conventional cell's unit vectors are a = (1.000, 0.000, 0.000), b = (0.000, 1.000, 0.000), c = (−0.459, 0.000, 0.888). Stresses are in GPa, and positive in tension.

| Strain | xx | yy | zz | yz | xz | xy | Energy (meV/atom) | Largest shift (Å) |
| --- | --- | --- | --- | --- | --- | --- | --- | --- |
| +xx | 2.162 | 0.720 | 0.429 | 0.000 | −0.337 | 0.000 | 0.442 | 0.010 |
| −xx | −2.227 | −0.745 | −0.440 | 0.000 | 0.361 | 0.000 | 0.451 | 0.011 |
| +yy | 0.717 | 1.619 | 0.659 | 0.000 | 0.084 | 0.000 | 0.330 | 0.011 |
| −yy | −0.748 | −1.656 | −0.684 | 0.000 | −0.087 | 0.000 | 0.336 | 0.011 |
| +zz | 0.423 | 0.655 | 1.913 | 0.000 | 0.328 | 0.000 | 0.392 | 0.016 |
| −zz | −0.447 | −0.689 | −1.975 | 0.000 | −0.346 | 0.000 | 0.400 | 0.016 |
| +yz | −0.002 | −0.002 | −0.003 | 0.557 | 0.000 | 0.106 | 0.114 | 0.007 |
| −yz | −0.002 | −0.002 | −0.003 | −0.557 | 0.000 | −0.106 | 0.114 | 0.007 |
| +xz | −0.351 | 0.083 | 0.335 | 0.000 | 0.620 | 0.000 | 0.127 | 0.004 |
| −xz | 0.347 | −0.088 | −0.339 | 0.000 | −0.622 | 0.000 | 0.127 | 0.004 |
| +xy | −0.003 | −0.002 | −0.003 | 0.106 | −0.001 | 0.699 | 0.143 | 0.009 |
| −xy | −0.003 | −0.002 | −0.003 | −0.106 | −0.001 | −0.699 | 0.143 | 0.009 |

Each column of the stiffness is the difference between two such stresses over 0.012. So C₁₁ = (2.162 − (−2.227))/0.012 = 365.7 GPa. Making the matrix symmetric and giving it the relaxed structure's symmetry changes no entry by more than 0.1 GPa.

| C (GPa) | xx | yy | zz | yz | xz | xy |
| --- | --- | --- | --- | --- | --- | --- |
| xx | 365.7 | 122.1 | 72.5 | 0.0 | −58.2 | 0.0 |
| yy | 122.1 | 272.9 | 112.0 | 0.0 | 14.2 | 0.0 |
| zz | 72.5 | 112.0 | 324.0 | 0.0 | 56.1 | 0.0 |
| yz | 0.0 | 0.0 | 0.0 | 92.8 | 0.0 | 17.7 |
| xz | −58.2 | 14.2 | 56.1 | 0.0 | 103.4 | 0.0 |
| xy | 0.0 | 0.0 | 0.0 | 17.7 | 0.0 | 116.5 |

Its least eigenvalue is 69.6 GPa, so it resists every strain. Its inverse is the compliance S, and one over the sum of S's upper left nine entries is the static bulk modulus under even pressure, 173.4 GPa.

### Grüneisen parameters

The force constants were calculated again in each of the twelve strained cells. A mode with eigenvector e and angular frequency ω then has γᵢ = −⟨e|∂D/∂εᵢ|e⟩/(2ω²) = −∂ln ω/∂εᵢ, where D is the dynamical matrix, and its volume parameter is the mean of γ along x, y and z. The optical modes at Γ are these. Each tensor is given the relaxed structure's symmetry, since a supercell can have less. Modes within 0.005 THz share their mean. No separate long-range electric term is added to the phonons, so the splitting of longitudinal from transverse optical modes is missing at Γ and rough near it.

| Mode | THz | Mostly | γ xx | γ yy | γ zz | γ volume |
| --- | --- | --- | --- | --- | --- | --- |
| 4 | 2.68 | W 69% | −2.34 | −2.13 | 3.85 | −0.21 |
| 5 | 3.34 | W 56% | 0.34 | 0.06 | −0.26 | 0.04 |
| 6 | 3.82 | W 71% | 0.66 | 0.53 | −0.03 | 0.39 |
| 7 | 3.96 | W 63% | 0.95 | −0.85 | −0.20 | −0.04 |
| 8 | 4.26 | W 56% | 0.61 | 0.78 | 0.53 | 0.64 |
| 9 | 4.51 | W 36% | 0.33 | −0.35 | −0.03 | −0.02 |
| 10 | 4.74 | Ru 45% | −0.55 | 0.19 | 1.29 | 0.31 |
| 11 | 4.92 | W 45% | 1.07 | −0.26 | 0.83 | 0.55 |
| 12 | 5.12 | Ru 52% | 0.85 | 0.48 | 0.88 | 0.74 |
| 13 | 5.20 | O 69% | 0.60 | 0.06 | −0.42 | 0.08 |
| 14 | 5.53 | W 51% | 0.11 | −0.68 | 0.72 | 0.05 |
| 15 | 5.77 | Ru 55% | 0.35 | 0.39 | 1.08 | 0.61 |
| 16 | 6.10 | Ru 61% | 1.18 | 0.46 | 0.37 | 0.67 |
| 17 | 6.13 | O 41% | 0.68 | 0.94 | 0.26 | 0.63 |
| 18 | 6.40 | O 52% | 0.38 | 0.69 | 1.26 | 0.78 |
| 19 | 6.80 | O 49% | 0.98 | 0.75 | 0.25 | 0.66 |
| 20 | 6.93 | Ru 49% | 1.11 | 0.52 | 0.49 | 0.70 |
| 21 | 7.11 | O 52% | −0.03 | 0.50 | 0.94 | 0.47 |
| 22 | 7.66 | Ru 51% | 0.49 | 0.28 | 0.62 | 0.47 |
| 23 | 7.74 | Ru 80% | 0.44 | 0.89 | 0.99 | 0.78 |
| 24 | 8.00 | O 81% | 0.48 | 0.44 | 0.15 | 0.36 |
| 25 | 8.07 | O 68% | 0.40 | 0.02 | 0.46 | 0.29 |
| 26 | 8.24 | O 83% | 0.73 | 0.32 | −0.51 | 0.18 |
| 27 | 8.96 | Ru 57% | −0.03 | 0.52 | 1.62 | 0.70 |
| 28 | 9.16 | O 61% | 0.41 | 0.66 | 1.15 | 0.74 |
| 29 | 9.29 | O 69% | 0.97 | 0.45 | 0.28 | 0.57 |
| 30 | 9.29 | O 78% | −0.06 | 0.46 | 0.25 | 0.22 |
| 31 | 9.42 | O 84% | 0.08 | 0.23 | 0.45 | 0.25 |
| 32 | 9.46 | O 64% | 1.08 | −0.17 | 0.06 | 0.32 |
| 33 | 9.51 | O 65% | 0.32 | 0.14 | 0.31 | 0.26 |
| 34 | 9.97 | O 82% | 0.88 | 0.31 | 0.04 | 0.41 |
| 35 | 10.10 | O 81% | 0.84 | 0.49 | 0.35 | 0.56 |
| 36 | 10.39 | O 75% | 0.48 | 0.17 | 0.38 | 0.34 |
| 37 | 10.77 | O 75% | 1.00 | 1.33 | 0.92 | 1.09 |
| 38 | 10.84 | O 73% | 0.53 | 0.35 | 0.52 | 0.47 |
| 39 | 11.02 | O 91% | 0.56 | 0.27 | 0.54 | 0.46 |
| 40 | 11.23 | O 71% | 1.00 | 0.79 | 0.56 | 0.78 |
| 41 | 11.35 | O 74% | 0.91 | 2.76 | 1.37 | 1.68 |
| 42 | 11.45 | O 93% | 0.55 | 0.14 | −0.01 | 0.22 |
| 43 | 11.90 | O 94% | 0.58 | 0.34 | 0.20 | 0.37 |
| 44 | 11.93 | O 76% | 0.12 | 0.17 | 0.77 | 0.36 |
| 45 | 12.23 | O 84% | 1.69 | 2.07 | 1.12 | 1.63 |
| 46 | 12.36 | O 82% | 1.39 | 1.84 | 0.82 | 1.35 |
| 47 | 12.70 | O 83% | 0.55 | 0.87 | 0.67 | 0.70 |
| 48 | 12.72 | O 91% | 0.73 | 0.87 | 0.47 | 0.69 |
| 49 | 13.10 | O 90% | 0.42 | 0.57 | 0.70 | 0.56 |
| 50 | 13.11 | O 91% | 0.76 | 0.49 | 0.32 | 0.53 |
| 51 | 13.39 | O 86% | 0.98 | 0.55 | 0.41 | 0.64 |
| 52 | 13.52 | O 88% | 0.53 | 0.61 | 0.85 | 0.67 |
| 53 | 13.60 | O 96% | 0.69 | 0.65 | 0.12 | 0.49 |
| 54 | 13.76 | O 90% | 1.01 | 0.67 | 0.73 | 0.80 |
| 55 | 13.83 | O 90% | 0.21 | 0.78 | 0.88 | 0.62 |
| 56 | 14.27 | O 96% | 0.99 | 1.22 | 0.47 | 0.89 |
| 57 | 15.25 | O 87% | 0.38 | 0.62 | 0.99 | 0.66 |
| 58 | 15.29 | O 98% | 0.21 | 1.24 | 0.77 | 0.74 |
| 59 | 15.48 | O 94% | 1.25 | 1.20 | 0.66 | 1.04 |
| 60 | 16.37 | O 94% | 0.40 | 0.64 | 0.57 | 0.54 |
| 61 | 16.42 | O 92% | 0.92 | 1.30 | 1.72 | 1.31 |
| 62 | 16.77 | O 97% | 1.68 | 1.22 | 1.02 | 1.31 |
| 63 | 16.88 | O 94% | 0.91 | 1.20 | 2.47 | 1.53 |
| 64 | 17.59 | O 97% | 1.76 | 1.15 | 1.53 | 1.48 |
| 65 | 17.83 | O 94% | 2.15 | 1.17 | 1.13 | 1.48 |
| 66 | 17.94 | O 96% | 1.00 | 1.20 | 2.38 | 1.53 |
| 67 | 18.34 | O 95% | 1.27 | 0.89 | 0.96 | 1.04 |
| 68 | 18.90 | O 97% | 1.34 | 1.11 | 2.12 | 1.52 |
| 69 | 19.00 | O 95% | 2.36 | 0.87 | 1.41 | 1.55 |
| 70 | 19.50 | O 96% | 0.72 | 0.69 | 2.97 | 1.46 |
| 71 | 19.79 | O 96% | 2.70 | 0.87 | 1.20 | 1.59 |
| 72 | 19.95 | O 96% | 1.49 | 0.80 | 1.46 | 1.25 |
| 73 | 19.98 | O 99% | 1.29 | 0.89 | 2.40 | 1.53 |
| 74 | 21.46 | O 94% | 2.73 | 0.75 | 0.61 | 1.36 |
| 75 | 21.70 | O 97% | 0.81 | 0.87 | 1.94 | 1.21 |
| 76 | 22.07 | O 95% | 1.00 | 0.48 | 1.12 | 0.86 |
| 77 | 22.64 | O 90% | 0.45 | 0.83 | 1.93 | 1.07 |
| 78 | 23.02 | O 97% | 2.81 | 0.51 | 0.41 | 1.24 |
| 79 | 23.29 | O 94% | 0.98 | 0.64 | 0.69 | 0.77 |
| 80 | 23.80 | O 92% | 0.61 | 0.39 | 0.32 | 0.44 |
| 81 | 23.87 | O 94% | 1.18 | 0.50 | 0.49 | 0.73 |
| 82 | 26.76 | O 97% | 0.74 | 0.39 | 0.30 | 0.48 |
| 83 | 27.16 | O 98% | 0.65 | 0.45 | 0.55 | 0.55 |
| 84 | 28.29 | O 99% | 0.47 | 0.42 | 0.93 | 0.61 |

Over the whole mesh, with the branches numbered by frequency at each wave vector:

| Branch | Range (THz) | Mean γ | Its standard deviation | Heat capacity at 300 K (k) | Mostly |
| --- | --- | --- | --- | --- | --- |
| 1 | 0.36 to 2.59 | 0.09 | 0.23 | 0.991 | W 66% |
| 2 | 0.49 to 2.98 | 0.32 | 0.28 | 0.988 | W 60% |
| 3 | 0.95 to 3.27 | 0.41 | 0.35 | 0.984 | W 56% |
| 4 | 2.58 to 3.49 | 0.28 | 0.22 | 0.980 | W 55% |
| 5 | 2.92 to 3.65 | 0.33 | 0.16 | 0.976 | W 55% |
| 6 | 3.21 to 4.11 | 0.44 | 0.21 | 0.972 | W 51% |
| 7 | 3.57 to 4.30 | 0.46 | 0.19 | 0.968 | W 50% |
| 8 | 3.84 to 4.45 | 0.51 | 0.19 | 0.964 | W 44% |
| 9 | 4.04 to 4.91 | 0.50 | 0.19 | 0.958 | W 41% |
| 10 | 4.29 to 5.11 | 0.37 | 0.12 | 0.953 | W 40% |
| 11 | 4.72 to 5.32 | 0.50 | 0.15 | 0.947 | Ru 42% |
| 12 | 4.88 to 5.48 | 0.46 | 0.14 | 0.944 | Ru 42% |
| 13 | 5.16 to 5.62 | 0.42 | 0.15 | 0.940 | Ru 40% |
| 14 | 5.40 to 5.88 | 0.37 | 0.17 | 0.935 | Ru 42% |
| 15 | 5.64 to 5.98 | 0.39 | 0.15 | 0.931 | Ru 42% |
| 16 | 5.80 to 6.21 | 0.38 | 0.12 | 0.927 | Ru 49% |
| 17 | 6.06 to 6.51 | 0.51 | 0.17 | 0.921 | Ru 42% |
| 18 | 6.38 to 6.67 | 0.47 | 0.16 | 0.914 | Ru 43% |
| 19 | 6.52 to 6.95 | 0.51 | 0.13 | 0.909 | Ru 49% |
| 20 | 6.89 to 7.21 | 0.49 | 0.17 | 0.900 | O 47% |
| 21 | 7.15 to 7.57 | 0.51 | 0.14 | 0.894 | O 54% |
| 22 | 7.29 to 7.75 | 0.59 | 0.14 | 0.887 | O 51% |
| 23 | 7.53 to 7.88 | 0.54 | 0.11 | 0.882 | O 52% |
| 24 | 7.79 to 8.16 | 0.49 | 0.11 | 0.876 | O 64% |
| 25 | 7.91 to 8.45 | 0.50 | 0.17 | 0.870 | O 65% |
| 26 | 8.11 to 8.71 | 0.43 | 0.17 | 0.864 | O 70% |
| 27 | 8.31 to 8.95 | 0.53 | 0.16 | 0.856 | O 64% |
| 28 | 8.48 to 9.15 | 0.52 | 0.14 | 0.848 | O 70% |
| 29 | 8.84 to 9.29 | 0.51 | 0.11 | 0.841 | O 75% |
| 30 | 9.11 to 9.47 | 0.43 | 0.08 | 0.834 | O 75% |
| 31 | 9.32 to 9.71 | 0.38 | 0.16 | 0.829 | O 74% |
| 32 | 9.44 to 9.86 | 0.42 | 0.11 | 0.823 | O 75% |
| 33 | 9.56 to 10.04 | 0.49 | 0.13 | 0.816 | O 72% |
| 34 | 9.91 to 10.30 | 0.46 | 0.12 | 0.809 | O 75% |
| 35 | 10.04 to 10.47 | 0.52 | 0.21 | 0.802 | O 79% |
| 36 | 10.27 to 10.54 | 0.59 | 0.25 | 0.798 | O 79% |
| 37 | 10.41 to 10.77 | 0.72 | 0.28 | 0.791 | O 80% |
| 38 | 10.58 to 10.93 | 0.65 | 0.18 | 0.786 | O 82% |
| 39 | 10.82 to 11.11 | 0.76 | 0.20 | 0.780 | O 82% |
| 40 | 10.98 to 11.26 | 0.85 | 0.26 | 0.775 | O 81% |
| 41 | 11.11 to 11.40 | 0.75 | 0.24 | 0.768 | O 83% |
| 42 | 11.23 to 11.67 | 0.59 | 0.17 | 0.761 | O 85% |
| 43 | 11.65 to 11.91 | 0.66 | 0.20 | 0.750 | O 86% |
| 44 | 11.83 to 12.33 | 0.69 | 0.18 | 0.743 | O 87% |
| 45 | 11.93 to 12.39 | 0.98 | 0.21 | 0.736 | O 82% |
| 46 | 12.18 to 12.53 | 0.79 | 0.29 | 0.729 | O 85% |
| 47 | 12.24 to 12.70 | 0.89 | 0.29 | 0.723 | O 81% |
| 48 | 12.41 to 12.93 | 0.73 | 0.17 | 0.717 | O 85% |
| 49 | 12.77 to 13.07 | 0.80 | 0.17 | 0.708 | O 86% |
| 50 | 12.97 to 13.23 | 0.72 | 0.18 | 0.703 | O 87% |
| 51 | 13.11 to 13.39 | 0.71 | 0.13 | 0.698 | O 86% |
| 52 | 13.25 to 13.54 | 0.66 | 0.11 | 0.690 | O 88% |
| 53 | 13.42 to 13.77 | 0.72 | 0.09 | 0.684 | O 88% |
| 54 | 13.61 to 13.94 | 0.69 | 0.06 | 0.678 | O 88% |
| 55 | 13.86 to 14.31 | 0.66 | 0.05 | 0.668 | O 86% |
| 56 | 14.27 to 14.83 | 0.84 | 0.05 | 0.649 | O 95% |
| 57 | 14.78 to 15.23 | 0.76 | 0.05 | 0.633 | O 92% |
| 58 | 15.09 to 15.50 | 0.87 | 0.07 | 0.622 | O 95% |
| 59 | 15.43 to 16.07 | 0.74 | 0.09 | 0.604 | O 96% |
| 60 | 16.08 to 16.36 | 0.78 | 0.07 | 0.589 | O 95% |
| 61 | 16.45 to 16.80 | 1.28 | 0.09 | 0.573 | O 93% |
| 62 | 16.73 to 17.06 | 1.34 | 0.07 | 0.564 | O 94% |
| 63 | 16.85 to 17.19 | 1.40 | 0.07 | 0.557 | O 95% |
| 64 | 17.40 to 17.71 | 1.50 | 0.05 | 0.539 | O 96% |
| 65 | 17.71 to 18.10 | 1.49 | 0.07 | 0.527 | O 95% |
| 66 | 17.92 to 18.26 | 1.40 | 0.16 | 0.521 | O 94% |
| 67 | 18.01 to 18.46 | 1.29 | 0.16 | 0.513 | O 94% |
| 68 | 18.49 to 19.06 | 1.36 | 0.08 | 0.497 | O 95% |
| 69 | 19.04 to 19.35 | 1.63 | 0.08 | 0.481 | O 95% |
| 70 | 19.34 to 19.68 | 1.37 | 0.07 | 0.470 | O 96% |
| 71 | 19.56 to 19.87 | 1.55 | 0.08 | 0.463 | O 97% |
| 72 | 19.78 to 20.21 | 1.46 | 0.09 | 0.454 | O 98% |
| 73 | 19.99 to 20.76 | 1.36 | 0.08 | 0.440 | O 97% |
| 74 | 20.99 to 21.45 | 1.30 | 0.03 | 0.414 | O 95% |
| 75 | 21.50 to 21.86 | 1.21 | 0.02 | 0.400 | O 97% |
| 76 | 21.80 to 22.16 | 0.90 | 0.03 | 0.390 | O 95% |
| 77 | 22.43 to 22.64 | 1.14 | 0.02 | 0.373 | O 90% |
| 78 | 22.90 to 23.02 | 1.25 | 0.02 | 0.361 | O 96% |
| 79 | 23.31 to 23.69 | 0.68 | 0.05 | 0.345 | O 94% |
| 80 | 23.61 to 23.82 | 0.58 | 0.05 | 0.339 | O 93% |
| 81 | 23.83 to 24.02 | 0.63 | 0.04 | 0.333 | O 93% |
| 82 | 26.40 to 26.82 | 0.49 | 0.02 | 0.264 | O 97% |
| 83 | 27.14 to 27.33 | 0.56 | 0.01 | 0.250 | O 98% |
| 84 | 28.23 to 28.42 | 0.59 | 0.01 | 0.226 | O 99% |

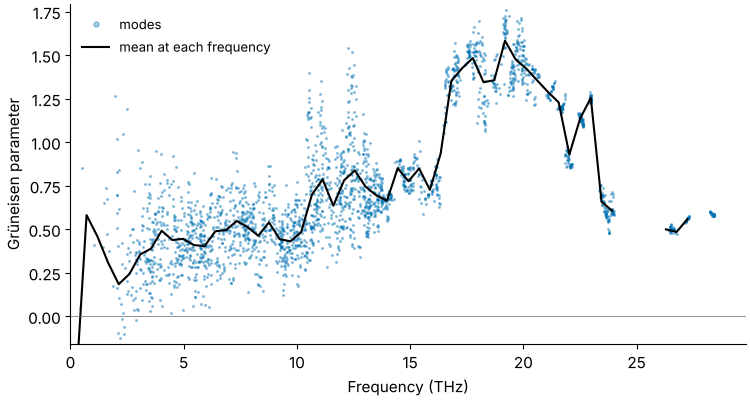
The volume Grüneisen parameters of 2,500 modes of F3 picked at random from the mesh, of which 5 lie outside the plot. A positive one softens as the crystal swells. Modes with a negative one hold 1.2% of the heat capacity at 300 K.

### Expansion to first order

Warming at a fixed cell builds up a thermal pressure, positive in compression, whose slope with temperature is Σ c·γᵢ/V over the modes, where c is a mode's heat capacity. Letting the cell yield turns that into α = S·Σ c·γ/V. At 300 K, Cv = 2.1361 k per atom and V = 10.853 Å³ per atom, so Cv/V = 2.7173 MPa/K.

| Direction | γ, weighted by heat capacity | Thermal pressure's slope (MPa/K) | α (10⁻⁶/K) |
| --- | --- | --- | --- |
| xx | 0.703 | 1.911 | 3.57 |
| yy | 0.548 | 1.490 | 1.89 |
| zz | 0.746 | 2.027 | 4.87 |
| yz | 0.000 | 0.000 | 0.00 |
| xz | 0.019 | 0.052 | −0.40 |
| xy | 0.000 | 0.000 | 0.00 |

The first three add up to a volume coefficient of 10.3×10⁻⁶/K, and the shears are engineering strains. The tensor's principal values are 1.9, 3.5, 4.9×10⁻⁶/K. Zero-point motion alone swells the static cell by 0.56% in volume. The heat capacity at constant pressure adds T·V·α·C·α, which is 0.0046 k per atom at 300 K.

| T (K) | γ = αBV/Cv | α along a (10⁻⁶/K) | along b | along c | α volume | Volume over the static one (%) | Cp (J/(K mol of atoms)) |
| --- | --- | --- | --- | --- | --- | --- | --- |
| 30 | 0.327 | 0.01 | −0.13 | 0.21 | 0.16 | 0.562 | 0.537 |
| 40 | 0.350 | 0.07 | −0.22 | 0.40 | 0.34 | 0.562 | 1.092 |
| 50 | 0.371 | 0.17 | −0.29 | 0.59 | 0.58 | 0.562 | 1.764 |
| 75 | 0.415 | 0.49 | −0.33 | 1.05 | 1.37 | 0.565 | 3.733 |
| 100 | 0.458 | 0.86 | −0.15 | 1.47 | 2.37 | 0.569 | 5.872 |
| 125 | 0.499 | 1.25 | 0.15 | 1.90 | 3.51 | 0.577 | 7.983 |
| 150 | 0.536 | 1.65 | 0.49 | 2.35 | 4.70 | 0.587 | 9.952 |
| 200 | 0.594 | 2.41 | 1.11 | 3.27 | 6.97 | 0.616 | 13.304 |
| 250 | 0.633 | 3.05 | 1.56 | 4.09 | 8.86 | 0.656 | 15.873 |
| 300 | 0.659 | 3.57 | 1.89 | 4.76 | 10.33 | 0.704 | 17.798 |
| 350 | 0.676 | 3.96 | 2.12 | 5.28 | 11.44 | 0.759 | 19.239 |
| 400 | 0.688 | 4.27 | 2.28 | 5.68 | 12.29 | 0.818 | 20.326 |
| 450 | 0.696 | 4.51 | 2.40 | 5.99 | 12.94 | 0.881 | 21.158 |
| 500 | 0.702 | 4.69 | 2.49 | 6.24 | 13.44 | 0.947 | 21.806 |
| 600 | 0.710 | 4.95 | 2.62 | 6.58 | 14.15 | 1.085 | 22.728 |
| 700 | 0.715 | 5.13 | 2.70 | 6.81 | 14.62 | 1.229 | 23.339 |
| 800 | 0.718 | 5.25 | 2.75 | 6.96 | 14.93 | 1.377 | 23.765 |
| 900 | 0.721 | 5.33 | 2.79 | 7.07 | 15.15 | 1.528 | 24.076 |
| 1000 | 0.722 | 5.39 | 2.82 | 7.15 | 15.32 | 1.680 | 24.312 |

Under 30 K the mesh is too coarse for the few modes that count.

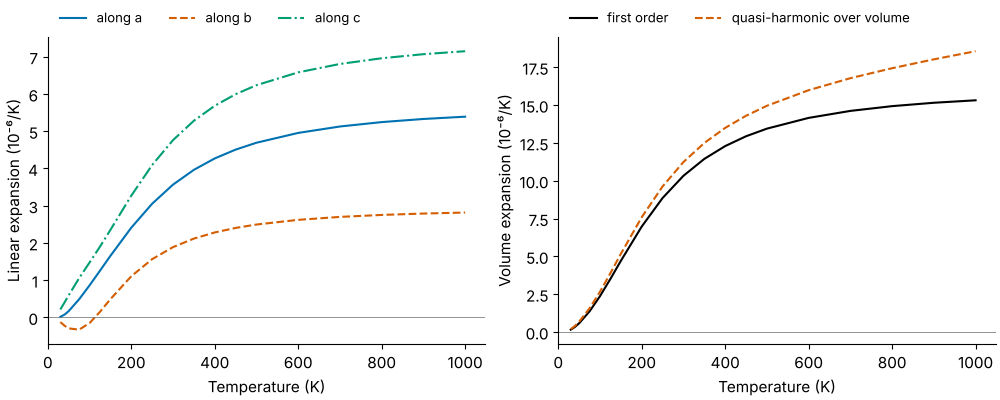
The coefficients of thermal expansion of F3, along the conventional cell's axes to first order (left) and of its volume (right). The quasi-harmonic curve ends where its least free energy leaves the volumes in the fit, or at 1,000 K.

### The quasi-harmonic approximation over volume

At each of these volumes the cell's shape and the atoms were relaxed in the static potential, and the phonons were calculated again. Energies are in meV per atom, the static one being measured from the static minimum.

| Change (%) | Volume (Å³/atom) | Static energy | Static pressure (GPa) | Lowest mode (THz) | Mean (THz) | Phonons' free energy at 0 K | 300 K | 600 K | 900 K | In the fit |
| --- | --- | --- | --- | --- | --- | --- | --- | --- | --- | --- |
| −3.5 | 10.473 | 7.65 | 6.647 | 0.36 | 12.883 | 79.92 | 59.44 | −12.57 | −120.28 | yes |
| −2.0 | 10.636 | 2.43 | 3.652 | 0.36 | 12.721 | 78.91 | 58.22 | −14.41 | −122.85 | yes |
| −1.0 | 10.745 | 0.60 | 1.779 | 0.36 | 12.613 | 78.25 | 57.40 | −15.66 | −124.60 | yes |
| 0.0 | 10.853 | 0.00 | 0.000 | 0.37 | 12.507 | 77.59 | 56.58 | −16.92 | −126.37 | yes |
| 1.0 | 10.962 | 0.58 | −1.690 | 0.37 | 12.401 | 76.93 | 55.75 | −18.21 | −128.19 | yes |
| 2.0 | 11.070 | 2.27 | −3.292 | 0.37 | 12.295 | 76.27 | 54.91 | −19.52 | −130.05 | yes |
| 3.5 | 11.233 | 6.77 | −5.538 | 0.37 | 12.137 | 75.29 | 53.62 | −21.55 | −132.92 | yes |
| 5.0 | 11.396 | 13.46 | −7.599 | 0.37 | 11.979 | 74.31 | 52.31 | −23.65 | −135.91 | yes |
| 7.0 | 11.613 | 25.46 | −10.067 | 0.38 | 11.771 | 73.02 | 50.52 | −26.56 | −140.07 | yes |
| 9.5 | 11.884 | 44.82 | −12.709 | 0.37 | 11.518 | 71.45 | 48.24 | −30.34 | −145.50 | yes |

The static energy is fitted by a third-order Birch–Murnaghan curve, which gives the calculated pressures within 0.08 GPa, and the phonons' free energy by a parabola, which misses it at 300 K by at most 0.010 meV per atom. Their sum F is least at the equilibrium volume. There B = V·∂²F/∂V², α = (∂s/∂V)/B with s the entropy, and Cp = Cv + T·V·B·α².

| T (K) | Volume (Å³/atom) | B (GPa) | α volume (10⁻⁶/K) | The same to first order | Cp (J/(K mol of atoms)) |
| --- | --- | --- | --- | --- | --- |
| 0 | 10.9139 | 169.6 | 0.0 | 0.0 | 0.000 |
| 50 | 10.9143 | 169.5 | 0.7 | 0.6 | 1.771 |
| 75 | 10.9146 | 169.4 | 1.6 | 1.4 | 3.749 |
| 100 | 10.9150 | 169.3 | 2.7 | 2.4 | 5.900 |
| 125 | 10.9160 | 169.0 | 3.9 | 3.5 | 8.022 |
| 150 | 10.9171 | 168.8 | 5.2 | 4.7 | 10.001 |
| 200 | 10.9206 | 168.1 | 7.6 | 7.0 | 13.365 |
| 250 | 10.9255 | 167.3 | 9.6 | 8.9 | 15.939 |
| 300 | 10.9312 | 166.4 | 11.2 | 10.3 | 17.865 |
| 350 | 10.9375 | 165.5 | 12.5 | 11.4 | 19.304 |
| 400 | 10.9446 | 164.5 | 13.5 | 12.3 | 20.390 |
| 450 | 10.9524 | 163.5 | 14.3 | 12.9 | 21.221 |
| 500 | 10.9605 | 162.5 | 15.0 | 13.4 | 21.868 |
| 600 | 10.9774 | 160.4 | 16.0 | 14.2 | 22.792 |
| 700 | 10.9954 | 158.3 | 16.8 | 14.6 | 23.406 |
| 800 | 11.0141 | 156.2 | 17.4 | 14.9 | 23.839 |
| 900 | 11.0338 | 154.0 | 18.0 | 15.2 | 24.161 |
| 1000 | 11.0539 | 151.8 | 18.6 | 15.3 | 24.410 |

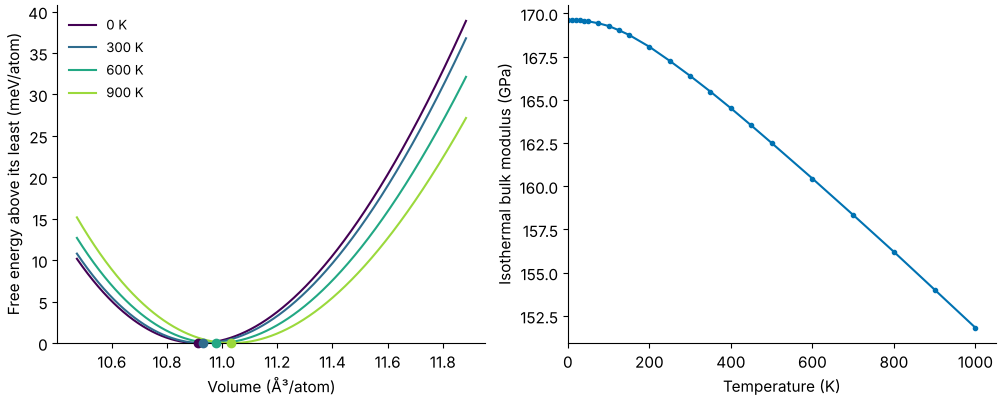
The fitted quasi-harmonic free energy of F3 against volume, each curve measured from its own lowest value, with a dot on each minimum that lies inside the range (left). The bulk modulus is the curvature at the minimum (right).

### Error bars

The first-order calculation was repeated with a supercell of 1680 atoms, a mesh of 8×6×6 and strains of ±1.0%. Its lowest mode is 0.49 THz. At 300 K the two runs give the following.

| Run | α along a (10⁻⁶/K) | along b | along c | α volume | γ = αBV/Cv | Static B (GPa) | Cp (J/(K mol of atoms)) | Entropy (J/(K mol of atoms)) |
| --- | --- | --- | --- | --- | --- | --- | --- | --- |
| Main | 3.57 | 1.89 | 4.76 | 10.33 | 0.66 | 173.36 | 17.80 | 15.99 |
| Repeated | 3.57 | 1.89 | 4.76 | 10.35 | 0.66 | 173.37 | 17.80 | 15.99 |

The fit over volume was repeated without an outer volume.

| Fit | B (GPa) | α volume (10⁻⁶/K) |
| --- | --- | --- |
| All volumes | 166.39 | 11.24 |
| Without the smallest | 167.10 | 11.11 |
| Without the largest | 166.26 | 11.25 |

The potential was tested against r²SCAN+rVV10 (with 2 of the cell's spins up and 2 down, and U = 1.80 eV on Ru, from the calculation of U) in a cell of 28 atoms of F3, at rest and with every atom moved at random by about 0.06 Å along each axis, one way and then the opposite way. The part of the forces that changes sign is harmonic, and the part that keeps its sign is anharmonic.

| Part | DFT's rms force (eV/Å) | The potential's over DFT's, by least squares | Rms miss |
| --- | --- | --- | --- |
| Harmonic | 1.9843 | 0.93 | 13% |
| Anharmonic | 0.6911 | 0.97 | 15% |

Scaling each set of constants to match DFT gives a further row. The expansion goes as the cubic constants over the square of the harmonic ones, γ as their plain ratio, B as the harmonic ones, and the entropy as −1.5R times their logarithm.

| Value | Source | Arithmetic | Change |
| --- | --- | --- | --- |
| Volume expansion, first order (10⁻⁶/K) | supercell, mesh and strain | 10.35 − 10.33 | 0.02 |
| Volume expansion, first order (10⁻⁶/K) | the two theories | 11.24 − 10.33 | 0.91 |
| Volume expansion, first order (10⁻⁶/K) | the potential against DFT | 10.33 × (0.93²/0.97 − 1) | −1.12 |
| Volume expansion, quasi-harmonic over volume (10⁻⁶/K) | the two theories | 10.33 − 11.24 | −0.91 |
| Volume expansion, quasi-harmonic over volume (10⁻⁶/K) | the fit's range | 11.11 − 11.24 | −0.13 |
| Volume expansion, quasi-harmonic over volume (10⁻⁶/K) | the potential against DFT | 11.24 × (0.93²/0.97 − 1) | −1.22 |
| Grüneisen parameter, αBV/Cv | supercell, mesh and strain | 0.66 − 0.66 | 0.00 |
| Grüneisen parameter, αBV/Cv | the two theories | 0.91 × 0.0638, which is BV/Cv in 10⁶ K | 0.06 |
| Grüneisen parameter, αBV/Cv | the potential against DFT | 0.66 × (0.93/0.97 − 1) | −0.03 |
| Cp (J/(K mol of atoms)) | supercell, mesh and strain | 17.80 − 17.80 | 0.00 |
| Cp (J/(K mol of atoms)) | the expansion's bar | 2 × 1.44/10.33 × 0.04, which is Cp − Cv | 0.01 |
| Vibrational entropy (J/(K mol of atoms)) | supercell, mesh and strain | 15.99 − 15.99 | 0.00 |
| Vibrational entropy (J/(K mol of atoms)) | the potential against DFT | 1.5R × ln 0.93 | −0.91 |
| Static bulk modulus (GPa) | supercell, mesh and strain | 173.37 − 173.36 | 0.01 |
| Static bulk modulus (GPa) | the potential against DFT | 173.36 × (1/0.93 − 1) | 13.05 |
| Bulk modulus, quasi-harmonic over volume (GPa) | the fit's range | 167.10 − 166.39 | 0.71 |
| Bulk modulus, quasi-harmonic over volume (GPa) | the potential against DFT | 166.39 × (1/0.93 − 1) | 12.52 |

A value's bar is the root of the sum of the squares of its changes, and at least one in the last place that is printed.

## The polymorph's values

| At 300 K | Value | Error bar | The bar covers |
| --- | --- | --- | --- |
| Volume expansion, first order (10⁻⁶/K) | 10.3 | ±1.4 | supercell, mesh and strain; the two theories; the potential against DFT |
| Volume expansion, quasi-harmonic over volume (10⁻⁶/K) | 11.2 | ±1.5 | the two theories; the fit's range; the potential against DFT |
| Grüneisen parameter, αBV/Cv | 0.66 | ±0.07 | supercell, mesh and strain; the two theories; the potential against DFT |
| Cp (J/(K mol of atoms)) | 17.80 | ±0.01 | supercell, mesh and strain; the expansion's bar |
| Vibrational entropy (J/(K mol of atoms)) | 15.99 | ±0.91 | supercell, mesh and strain; the potential against DFT |
| Static bulk modulus (GPa) | 173.4 | ±13.1 | supercell, mesh and strain; the potential against DFT |
| Bulk modulus, quasi-harmonic over volume (GPa) | 166.4 | ±12.5 | the fit's range; the potential against DFT |
| Cp (J/(g K)) | 0.362 | ±0.001 | supercell, mesh and strain; the expansion's bar |
| Debye temperature of the hot limit, from the mean square frequency (K) | 873 | not calculated | nothing |

The linear expansion of F3 at 300 K, to first order and in 10⁻⁶/K, is:

| Run | Along a | Along b | Along c | Least principal value | Middle | Greatest |
| --- | --- | --- | --- | --- | --- | --- |
| Main | 3.6 | 1.9 | 4.8 | 1.9 | 3.5 | 4.9 |
| Repeated with other settings | 3.6 | 1.9 | 4.8 | 1.9 | 3.5 | 4.9 |

No bar covers anharmonicity beyond the quasi-harmonic level or the functional's error. The test against DFT enters only as overall ratios of the forces in a fixed cell, and strains nothing, so the potential's error can be far over these bars, most of all in the bulk modulus. The potential has no spins, so magnetic order, its heat capacity and its coupling to the lattice are left out. No separate long-range electric term is added to the phonons, so the splitting of longitudinal from transverse optical modes is missing at Γ and rough near it. Values above room temperature assume that the phase survives.
